# Local structure and the atoms' vibrations: GdMnSbO5, polymorph S2

The nominal charges in GdMnSbO5 are Gd +3, Mn +2, Sb +5 and O -2.

The phonons here are calculated in the learned interatomic potential that was used for the structure search.

Total scattering and X-ray absorption fine structure see distances between atoms, blurred by vibration. Neighbours tend to move together, so the blur is less than their separate motions would give. For two atoms joined by the unit vector d, the mean square relative displacement is σ² = d·U₁·d + d·U₂·d − 2⟨(d·u₁)(d·u₂)⟩, where U is an atom's own mean square displacement and the last term is summed over all the phonons with their phases.

Polymorph S2's values are those of ordering S2 (Pna2_1, 32 atoms) alone. It stands for 100% of the weight at 300 K, which is its own and that of any other orderings that weren't calculated and are assigned to it. It is periodic, so disorder among the sites isn't included.

## Polymorph S2

The phonons are the learned potential's, from a supercell of 3424 atoms and a mesh of 12×8×6 wave vectors. Distances are those of its static structure, with no thermal expansion.

### Near contacts

Each row is a set of contacts that symmetry makes equal, in the first shell of its two elements. Two elements are listed if their shortest distance is within 1.25 times the larger of their nearest-neighbour distances. A shell ends at the widest gap in their distances that begins within 1.35 times the shortest. σ² is in Å². The last column is the share of the two atoms' separate motion at 300 K that their moving together removes.

| Pair | Length (Å) | In the primitive cell | σ² at 20 K | σ² at 100 K | σ² at 200 K | σ² at 300 K | σ² at 450 K | σ² at 600 K | Correlation |
| --- | --- | --- | --- | --- | --- | --- | --- | --- | --- |
| Mn–O | 2.086 | 4 | 0.0031 | 0.0032 | 0.0038 | 0.0046 | 0.0061 | 0.0077 | 54% |
| Mn–O | 2.123 | 4 | 0.0034 | 0.0036 | 0.0042 | 0.0052 | 0.0069 | 0.0088 | 47% |
| Mn–O | 2.155 | 4 | 0.0034 | 0.0036 | 0.0045 | 0.0057 | 0.0077 | 0.0099 | 37% |
| Mn–O | 2.167 | 4 | 0.0038 | 0.0041 | 0.0052 | 0.0067 | 0.0092 | 0.0119 | 40% |
| Mn–O | 2.272 | 4 | 0.0046 | 0.0050 | 0.0066 | 0.0087 | 0.0122 | 0.0159 | 26% |
| Mn–O | 2.309 | 4 | 0.0046 | 0.0052 | 0.0070 | 0.0093 | 0.0131 | 0.0170 | 24% |
| Sb–O | 1.949 | 4 | 0.0019 | 0.0020 | 0.0021 | 0.0023 | 0.0028 | 0.0034 | 66% |
| Sb–O | 1.961 | 4 | 0.0020 | 0.0020 | 0.0021 | 0.0024 | 0.0029 | 0.0035 | 66% |
| Sb–O | 1.969 | 4 | 0.0020 | 0.0021 | 0.0022 | 0.0024 | 0.0030 | 0.0036 | 65% |
| Sb–O | 1.978 | 4 | 0.0021 | 0.0021 | 0.0023 | 0.0026 | 0.0032 | 0.0039 | 63% |
| Sb–O | 2.012 | 4 | 0.0021 | 0.0022 | 0.0024 | 0.0027 | 0.0034 | 0.0042 | 57% |
| Sb–O | 2.044 | 4 | 0.0023 | 0.0024 | 0.0026 | 0.0031 | 0.0039 | 0.0049 | 53% |
| Gd–O | 2.292 | 4 | 0.0027 | 0.0028 | 0.0034 | 0.0041 | 0.0055 | 0.0070 | 48% |
| Gd–O | 2.309 | 4 | 0.0027 | 0.0030 | 0.0038 | 0.0048 | 0.0065 | 0.0084 | 42% |
| Gd–O | 2.317 | 4 | 0.0031 | 0.0034 | 0.0042 | 0.0054 | 0.0075 | 0.0096 | 52% |
| Gd–O | 2.422 | 4 | 0.0033 | 0.0036 | 0.0045 | 0.0058 | 0.0080 | 0.0103 | 49% |
| Gd–O | 2.448 | 4 | 0.0036 | 0.0040 | 0.0051 | 0.0067 | 0.0093 | 0.0121 | 27% |
| Gd–O | 2.496 | 4 | 0.0043 | 0.0049 | 0.0068 | 0.0092 | 0.0131 | 0.0171 | 27% |
| Gd–O | 2.501 | 4 | 0.0040 | 0.0047 | 0.0066 | 0.0089 | 0.0127 | 0.0166 | 19% |
| Gd–O | 2.920 | 4 | 0.0070 | 0.0103 | 0.0172 | 0.0248 | 0.0364 | 0.0482 | −23% |

Where a shell is narrow, a measurement sees its thermal σ² and the static variance of its lengths added together. By kind, and split at any gap of over 0.2 Å, these are:

| Pair | Contacts in the primitive cell | Mean length (Å) | Static variance (Å²) | Thermal σ² at 20 K (Å²) | At 300 K | Range of lengths (Å) | Range of σ² at 300 K |
| --- | --- | --- | --- | --- | --- | --- | --- |
| Mn–O | 24 | 2.185 | 0.0063 | 0.0038 | 0.0067 | 2.086 to 2.309 | 0.0046 to 0.0093 |
| Sb–O | 24 | 1.986 | 0.0011 | 0.0021 | 0.0026 | 1.949 to 2.044 | 0.0023 to 0.0031 |
| Gd–O from 2.29 Å | 28 | 2.398 | 0.0070 | 0.0034 | 0.0064 | 2.292 to 2.501 | 0.0041 to 0.0092 |
| Gd–O from 2.92 Å | 4 | 2.920 | 0.0000 | 0.0070 | 0.0248 | 2.920 to 2.920 | 0.0248 to 0.0248 |

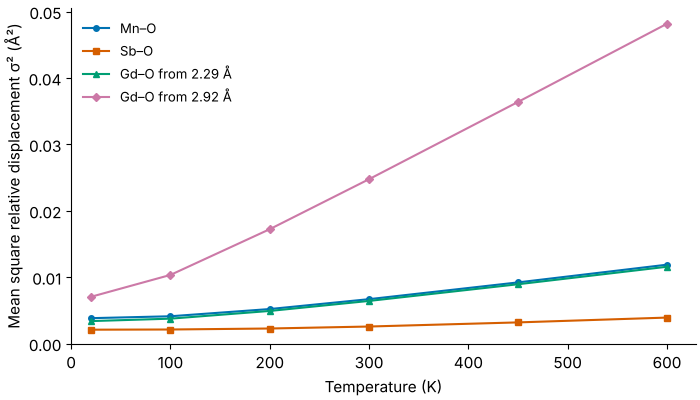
The mean σ² of each kind of near contact in S2. A stiff bond has a small value that rises slowly.

### Pair distribution

Every pair within 13.5 Å adds a Gaussian of variance σ² at its distance. With ρᵢⱼ(r) the pairs of two elements per Å and per atom, each counted from both of its atoms, ρ the atoms per Å³ and w an element's weight, G(r) = Σ wᵢ·wⱼ·ρᵢⱼ(r)/(⟨w⟩²·r) − 4πr·ρ. Here ρ = 1/12.042. For X-rays w is taken as the atomic number, and for neutrons it is the natural element's scattering length in pymatgen's table. That length is negative for Mn, whose pairs with the other elements give negative peaks. At 300 K, in 1/Å²:

| r (Å) | X-rays | neutrons |
| --- | --- | --- |
| 1.20 | −1.25 | −1.25 |
| 1.30 | −1.36 | −1.36 |
| 1.40 | −1.46 | −1.46 |
| 1.50 | −1.57 | −1.57 |
| 1.60 | −1.67 | −1.67 |
| 1.70 | −1.77 | −1.77 |
| 1.80 | −1.86 | −1.85 |
| 1.90 | −0.37 | 0.94 |
| 2.00 | 1.93 | 4.16 |
| 2.10 | −0.57 | −3.25 |
| 2.20 | −0.79 | −3.30 |
| 2.30 | 0.31 | 0.31 |
| 2.40 | −0.11 | 0.90 |
| 2.50 | −0.86 | 1.34 |
| 2.60 | −1.83 | 1.68 |
| 2.70 | −2.33 | 1.24 |
| 2.80 | −2.36 | 2.04 |
| 2.90 | −2.28 | 3.77 |
| 3.00 | −2.28 | 2.75 |
| 3.10 | −0.87 | −0.85 |
| 3.20 | −0.61 | −1.76 |
| 3.30 | 1.25 | −0.55 |
| 3.40 | 5.50 | 0.29 |
| 3.50 | 0.97 | −1.32 |
| 3.60 | 5.23 | −1.35 |
| 3.70 | 7.09 | −2.03 |
| 3.80 | 3.12 | −2.81 |
| 3.90 | 0.83 | −1.62 |
| 4.00 | 2.11 | −0.78 |
| 4.10 | 1.54 | −0.94 |
| 4.20 | −1.58 | −0.61 |
| 4.30 | −2.71 | −0.67 |
| 4.40 | −2.17 | −0.20 |
| 4.50 | −1.56 | 0.26 |
| 4.60 | −1.92 | −0.36 |
| 4.70 | −1.94 | −0.38 |
| 4.80 | −2.23 | −0.36 |
| 4.90 | −2.57 | 1.38 |
| 5.00 | −2.72 | 1.79 |
| 5.10 | −2.28 | 1.00 |
| 5.20 | −0.48 | 2.11 |
| 5.30 | 0.25 | 3.11 |
| 5.40 | −1.52 | 1.70 |
| 5.50 | −1.73 | −1.18 |
| 5.60 | −0.76 | −2.26 |
| 5.70 | 2.76 | 0.40 |
| 5.80 | 3.52 | 2.28 |
| 5.90 | 0.43 | 0.60 |
| 6.00 | 0.53 | −0.75 |
| 6.10 | 0.27 | −0.98 |
| 6.20 | −0.84 | −0.59 |
| 6.30 | 1.40 | −0.39 |
| 6.40 | 4.31 | −1.16 |
| 6.50 | 2.04 | −2.30 |
| 6.60 | −1.06 | −1.82 |
| 6.70 | 2.07 | 0.50 |
| 6.80 | 5.15 | 1.99 |
| 6.90 | 2.01 | 1.92 |
| 7.00 | −0.02 | 1.62 |
| 7.10 | −0.56 | 1.09 |
| 7.20 | 0.19 | 1.43 |
| 7.30 | 2.23 | 1.08 |
| 7.40 | 0.70 | −0.20 |
| 7.50 | −2.34 | 0.21 |
| 7.60 | −2.95 | 1.16 |
| 7.70 | −4.01 | −0.58 |
| 7.80 | −4.89 | −2.06 |
| 7.90 | −3.50 | −1.45 |
| 8.00 | −1.60 | −0.77 |

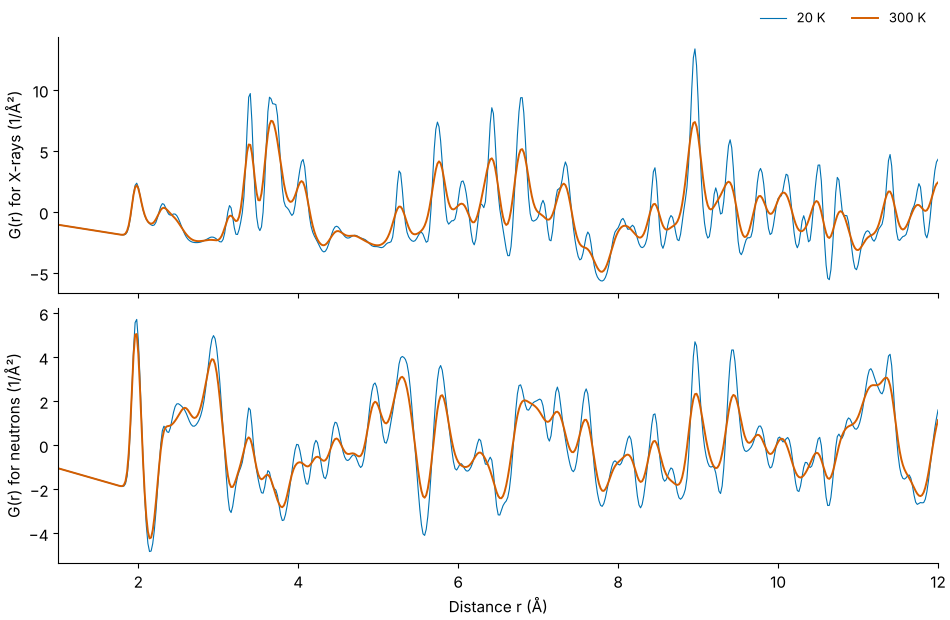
The reduced pair distribution function of S2 at 20 and 300 K, weighted for X-rays and for neutrons. The peaks' widths come from harmonic vibration alone, with no instrument's blur.

### Kinetic energies and isotopes

An atom's kinetic energy K is half of its share of every mode's energy, and its mean force constant is its mass times its mean square angular frequency. K exceeds the classical 3kT/2 by an amount that, when hot, goes as the force constant over the mass, so among one element's sites the stiffest draws the heavy isotopes most. Modes too soft to count elsewhere are given their classical energy here. For a nominal isotope one unit heavier than the element's mean mass m, whether or not it has one, ln β = (K/kT − 3/2)/(m + 1), to first order in the mass. For the first site below at 300 K that is (54.089/25.852 − 1.5)/(16.00 + 1) = 34.84×10⁻³. Between two phases at equilibrium the difference of their 1000 ln β is the vibrational part of the fractionation, per thousand. In the heaviest elements the nucleus's size matters more.

| Element | Atoms | Nearest neighbour (Å) | K at 20 K (meV) | K at 300 K | K at 600 K | Force constant (N/m) | 1000 ln β at 300 K | At 600 K |
| --- | --- | --- | --- | --- | --- | --- | --- | --- |
| O | 4 | 1.949 | 41.803 | 54.089 | 85.875 | 218 | 34.84 | 9.47 |
| O | 4 | 2.012 | 43.270 | 54.978 | 86.349 | 230 | 36.86 | 10.00 |
| O | 4 | 1.961 | 38.248 | 52.211 | 84.801 | 189 | 30.57 | 8.24 |
| O | 4 | 1.969 | 43.908 | 55.467 | 86.625 | 237 | 37.98 | 10.32 |
| O | 4 | 1.978 | 40.869 | 53.294 | 85.363 | 204 | 33.03 | 8.88 |
| Mn | 4 | 2.086 | 18.974 | 42.256 | 79.339 | 157 | 2.40 | 0.62 |
| Sb | 4 | 1.949 | 22.879 | 44.471 | 80.561 | 592 | 1.79 | 0.47 |
| Gd | 4 | 2.292 | 12.422 | 40.425 | 78.396 | 211 | 0.40 | 0.10 |

## Limits

The motion is harmonic, so the peaks are symmetric. These values have no error bar of their own. The potential has no spins, so magnetic order, its heat capacity and its coupling to the lattice are left out. No separate long-range electric term is added to the phonons, so the splitting of longitudinal from transverse optical modes is missing at Γ and rough near it. Neutrons are strongly absorbed by natural Gd, and that absorption is left out.
